# The statistical mechanics of Mn3Sn2SO9

The nominal charges in Mn3Sn2SO9 are Mn +4, Sn +4, S -2 and O -2. This works out the orderings within each of its polymorphs, which polymorph is lowest at each temperature, and whether it would split into other compounds. These energies come from a learned interatomic potential, not from DFT, and are for static structures at zero pressure. Heights are in meV per atom above the lowest state that the search found. A structure is given by its space group, its conventional cell in Å and degrees, and one atom of each site, with its Wyckoff position and fractional coordinates. Wave vectors and meshes refer to the primitive cell that was calculated, which isn't always the one printed. An atom's neighbours are those within 1.2 times the distance of its nearest, with each distance scaled by the two atoms' covalent radii, and any within the sum of those radii.

## Exchanges

The energy in eV to exchange two atoms and relax, from the cheapest to the dearest exchange tried:
In S1, in a cell of 60 atoms: O with S, 5.94 to 8.67; Mn with Sn, 1.49 to 3.09.
In S2, in a cell of 60 atoms: O with S, 5.82 to 8.69; Mn with Sn, 1.78 to 3.07.
In S3, in a cell of 45 atoms: O with S, 7.91 to 10.70; Mn with Sn, 1.35 to 2.59.
In S4, in a cell of 60 atoms: O with S, 5.62 to 10.94; Mn with Sn, 1.33 to 2.95.
In S5, in a cell of 60 atoms: O with S, 4.57 to 8.43; Mn with Sn, 0.70 to 2.82.
In S6, in a cell of 60 atoms: O with S, 5.80 to 10.43; Mn with Sn, 1.84 to 3.06.
In S7, in a cell of 45 atoms: O with S, 6.67 to 10.16; Mn with Sn, 0.79 to 2.57.
In S8, in a cell of 45 atoms: O with S, 5.79 to 10.15; Mn with Sn, 0.70 to 3.17.
In S9, in a cell of 45 atoms: O with S, 7.26 to 9.64; Mn with Sn, 1.31 to 3.63.
In S10, in a cell of 60 atoms: O with S, 7.53 to 10.49; Mn with Sn, 1.48 to 3.13.
In S11, in a cell of 60 atoms: O with S, 7.06 to 10.39; Mn with Sn, 0.93 to 2.63.
In S12, in a cell of 45 atoms: O with S, 7.33 to 10.30; Mn with Sn, 0.85 to 2.47.

## Competing phases

144 phases of these elements were relaxed in the same potential. They are known or predicted structures, some with an element swapped. The lowest mixture of them with the composition Mn3Sn2SO9, by shares of the atoms, with formation energies in eV per atom:
0.0333 of MnS (Fm-3m), -1.1228
0.3000 of MnSO4 (Cmcm), -1.8585
0.6667 of MnSnO3 (R-3), -2.0025
The mixture's formation energy is -1.9300 and that of the lowest state of Mn3Sn2SO9 is -1.8396 eV per atom, so the crystal lies 90.3 meV/atom above the mixture at 0 K, without zero-point energy. At 0 K in this potential, Mn3Sn2SO9 is unstable against decomposition into MnS, MnSO4 and MnSnO3. A competing phase that the list lacks would raise that height.

Other phases, with the space group that each started in, its formation energy in eV per atom and its height in meV per atom above that mixture's plane, which isn't unique, as the mixture has fewer phases than elements:
Mn2SnO4 (Imma) -2.014, 0
MnSO4 (Pnma) -1.855, +4
Mn3O4 (I41/amd) -2.063, +5
Mn3O4 (I41/a) -2.055, +13
Mn3O4 (C2/m) -2.055, +13
MnSnO3 (R3c) -1.989, +14
SnO2 (P42/mnm) -1.961, +15
SnO2 (Imma) -1.961, +15
SnO2 (Pnnm) -1.961, +15
MnS (P63mc) -1.106, +17
MnS (F-43m) -1.101, +22
SnO2 (Pbcn) -1.950, +26
MnO (Fm-3m) -2.009, +33
MnO (Pmmn) -2.009, +33
Mn5SnO8 (R-3m) -2.000, +41
Mn3O4 (Pbcm) -2.018, +50
Mn9O10 (P-1) -1.992, +60
Mn10O11 (P-1) -1.990, +60
Mn17O18 (P-1) -1.986, +61
Mn17S18 (R-3m) -1.037, +65
Mn2Sn3O8 (C2/m) -1.929, +67
Mn15SnO24 (R-3) -2.000, +69
Mn2O3 (Pbca) -2.009, +70
Mn2O3 (Ia-3) -2.004, +74
Mn10O11 (P-1) -1.972, +79
MnO (P63mc) -1.961, +80
Mn5SnO8 (C2) -1.958, +83
Mn5SnO8 (I-4m2) -1.958, +83
MnSO3 (R-3) -1.702, +83
Mn2SnS4 (Cmmm) -0.879, +85
MnSO3 (P21/c) -1.696, +89
MnO (I-4m2) -1.950, +92
Mn2SnS4 (Pnma) -0.860, +103
Mn5S6 (P-31c) -0.952, +104
Mn2O3 (C2/c) -1.968, +111
Mn5O8 (C2/m) -1.956, +129
Mn3S4 (Fd-3m) -0.885, +133
MnSn2O6 (P42/mnm) -1.862, +156
Mn2O3 (R-3c) -1.921, +158
Mn2S3 (R-3) -0.800, +176
Mn2S3 (P-31c) -0.800, +176
Mn5S8 (C2/m) -0.768, +185
Mn5S8 (P-1) -0.764, +189
Mn3O5 (P-1) -1.897, +191
Mn3O5 (C2/c) -1.896, +192
Mn2S3 (R-3c) -0.782, +194
Mn3S4 (P63/m) -0.813, +205
MnS2 (C2/m) -0.666, +212
Mn5O8 (F-43m) -1.869, +216
Mn5O8 (R-3m) -1.867, +218
Mn4O7 (P-1) -1.874, +218
MnSnO4 (Cmmm) -1.820, +219
Mn2S3O12 (P21/c) -1.638, +221
Mn7O12 (Im-3) -1.865, +226
MnSnO4 (I41md) -1.811, +229
SnS2 (P-3m1) -0.520, +230
SnS2 (P63mc) -0.520, +231
SnS2 (Fd-3m) -0.520, +231
Mn2SnS4 (P2/m) -0.729, +235
Sn2O3 (R-3) -1.689, +237
Mn4SnS8 (R-3m) -0.684, +240
Mn2S3O12 (R-3) -1.616, +243
Mn2SnS6 (C2/m) -0.586, +250
Mn5O9 (P-1) -1.842, +253
SnSO4 (P-1) -1.541, +254
SnSO4 (P21/c) -1.541, +254
SnSO4 (Pnma) -1.541, +254
Mn6O11 (P-1) -1.835, +262
Sn3O4 (P42/mbc) -1.638, +267
Sn3O4 (Pbam) -1.638, +267
MnS2 (C2/m) -0.608, +270
MnS2 (P63/mmc) -0.608, +270
MnS2 (P-1) -0.608, +270
Mn7O13 (P-1) -1.826, +271
SnSO5 (C2/c) -1.584, +273
Sn2S3O12 (P21/c) -1.525, +289
Sn2S3O12 (R-3) -1.520, +294
Sn2S3 (Pnma) -0.529, +294
MnSnS3 (Pnma) -0.603, +297
SnS2O8 (Pbca) -1.518, +306
Mn3SnO8 (P63mc) -1.764, +308
MnO2 (P42/mnm) -1.793, +310
MnO2 (Pnnm) -1.793, +310
Mn6O11 (P63/mmc) -1.785, +311
Sn5O6 (P21/c) -1.571, +314
MnO2 (C2/m) -1.786, +318
MnO2 (Pnma) -1.781, +322
Mn15O28 (P-1) -1.775, +323
SnS2O6 (P21/c) -1.403, +332
SnS (Pnma) -0.545, +387
S (Fddd) 0.000, +388
S (P2/c) 0.002, +390
S (P21) 0.003, +391
S (P212121) 0.007, +395
SnS (Cmcm) -0.523, +409
SnO (P4/nmm) -1.431, +421
SnO (Cmce) -1.431, +421
SnO (Pca21) -1.421, +430
MnSO5 (P-1) -1.468, +443
MnSO5 (C2/c) -1.463, +448
MnSO5 (Pnma) -1.454, +458
S8O (Pca21) -0.120, +473
SO2 (Aea2) -1.134, +479
SO2 (P212121) -1.128, +486
SnS (Aem2) -0.398, +534
SnS (Aem2) -0.393, +539
S4O9 (R-3) -1.109, +552
S2O5 (P21) -1.122, +579
S2O5 (P21/c) -1.122, +579
SO3 (P21/c) -1.173, +594
SO3 (P-421c) -1.170, +597
SO3 (Pna21) -1.167, +600
Mn8O21 (P-1) -1.143, +982
SO5 (P21/c) -0.735, +1186
MnO3 (Imma) -0.939, +1195
Mn2O7 (P21/c) -0.839, +1306
Sn (Fd-3m) 0.000, +1476
Sn (I41/amd) 0.037, +1512
Sn (Pm-3n) 0.063, +1538
MnSn2 (I4/mcm) -0.049, +1554
MnSn2 (Fddd) -0.042, +1561
Sn (I4/mmm) 0.085, +1561
MnSn (P6/mmm) -0.069, +1597
Mn7Sn8 (P2/m) -0.016, +1638
Mn3Sn2 (Pnma) -0.057, +1648
Mn3Sn2 (R-3m) -0.030, +1675
MnSn (P63/mmc) 0.047, +1714
Mn2Sn (P63/mmc) 0.009, +1739
Mn5Sn3 (P63/mcm) 0.028, +1742
Mn3Sn (P63/mmc) -0.019, +1743
Mn3Sn (Pmmn) -0.008, +1754
Mn3Sn (Pm-3m) -0.004, +1758
Mn (I-43m) 0.000, +1857
Mn (P4132) 0.033, +1890
Mn (Fm-3m) 0.045, +1902
O2 (C2/m) 0.000, +2226
O2 (C2/m) 0.000, +2227
O2 (P41212) 0.003, +2229

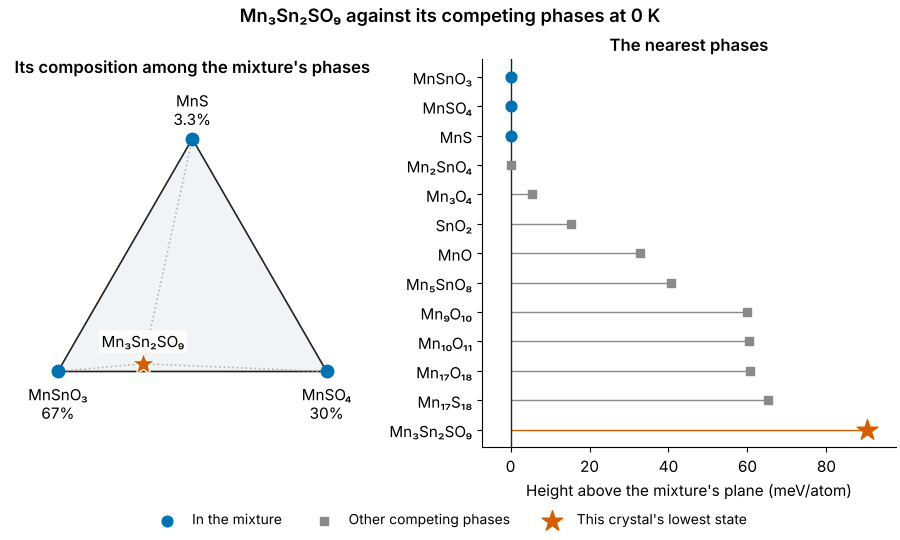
At 0 K the lowest state of Mn3Sn2SO9 lies 90.3 meV/atom above the lowest mixture of the competing phases that were tried, which by shares of the atoms is 67% MnSnO3, 30% MnSO4 and 3.3% MnS. On the right, the lowest form of each nearby phase is set against a plane through the mixture's energies. With fewer phases than elements that plane isn't unique, so the other phases' heights depend on its choice.

## The polymorphs against temperature

A polymorph is one ordered structure, or one framework with all its orderings, and states of nearly the same structure count as one. Its free energy is its static energy, with the free energy of its own orderings if it has any, plus harmonic vibrations, which for a framework are interpolated between those of up to three orderings. The symmetry copies of a framework's lowest ordering don't count as entropy in it. Polymorphs don't mix: at each temperature the crystal takes the one of lowest free energy. The harmonic estimate flatters floppy frameworks, above all when hot, and knows nothing of melting. Orderings are worked out for only a few frameworks at most, so any other polymorph has no entropy of mixing, and its free energy is an upper bound.

Would Mn3Sn2SO9 split into other compounds? At each temperature in K, its lowest polymorph, that polymorph's free energy in meV per atom above the products', so that it splits where this is positive, and the reaction:
0 (static): S1, +90.3; 4 Mn3Sn2SO9 → MnS + 3 MnSO4 + 8 MnSnO3
100: S1, +86.3; 4 Mn3Sn2SO9 → MnS + 3 MnSO4 + 8 MnSnO3
200: S1, +85.9; 4 Mn3Sn2SO9 → MnS + 3 MnSO4 + 8 MnSnO3
300: S1, +85.3; 4 Mn3Sn2SO9 → MnS + 3 MnSO4 + 8 MnSnO3
450: S1, +84.2; 4 Mn3Sn2SO9 → MnS + 3 MnSO4 + 8 MnSnO3
600: S1, +83.0; 4 Mn3Sn2SO9 → MnS + 3 MnSO4 + 8 MnSnO3
750: S1, +81.6; 4 Mn3Sn2SO9 → MnS + 3 MnSO4 + 8 MnSnO3
900: S1, +81.2; Mn3Sn2SO9 → MnSnO3 + Mn2SnO4 + SO2 (gas)

In this potential, at 100, 200, 300, 450, 600 and 750 K Mn3Sn2SO9 is unstable, and would split into MnS, MnSO4 and MnSnO3; at 900 K it is unstable, and would split into Mn2SnO4, MnSnO3 and SO2 gas. The products are the lowest mixture of the competing phases at each temperature, as ordered harmonic solids or ideal gases at 1 bar. There are no liquids, so a temperature at which a gas appears is rough. They form no solid solutions, which flatters a hot crystal. Nothing here says how fast it would split.

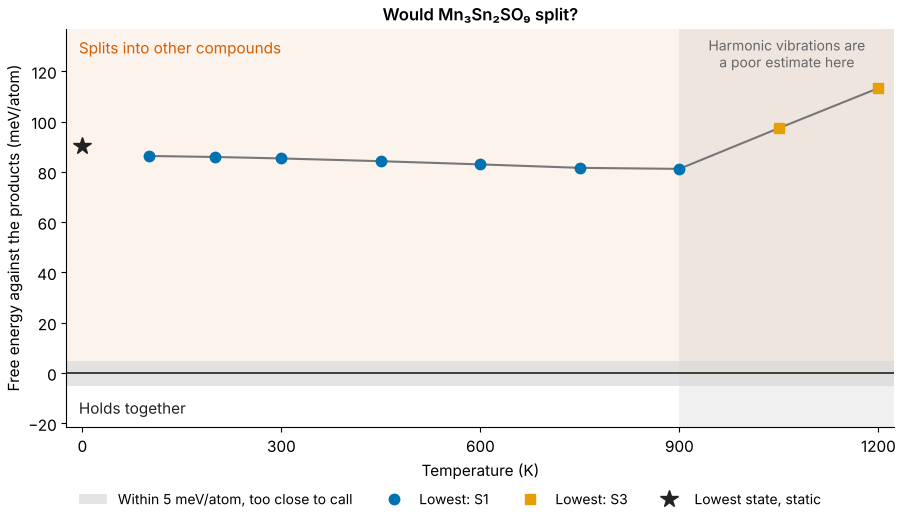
The free energy of the lowest polymorph against the lowest products at each temperature, in the learned potential with harmonic vibrations on both sides. It lies at +85.3 meV/atom at 300 K and +81.2 at 900 K. The products are MnS, MnSO4 and MnSnO3 at 300 K, and Mn2SnO4, MnSnO3 and SO2 gas at 900 K. They form no solid solutions, and nothing is allowed to melt.
